# Vibrations at the zone centre, in DFT: YbUCr2Se6, polymorph F2

The nominal charges in YbUCr2Se6 are Yb +3, U +3, Cr +3 and Se -2.

Polymorph F2 of YbUCr2Se6 has several orderings, and each that is calculated stands for those nearest to it. At 300 K, ordering F2-1 (P2_1/m) stands for 86% of the polymorph. Orderings that stand for the other 14% weren't taken further.

## The relaxed cell

A calculation with spin can converge on a state that isn't the lowest. With a U, here 4.14 eV on Cr, 4.15 eV on U and 5.5 eV on Yb, several fillings of a partly filled shell can each be self-consistent too. So a single point in r²SCAN+rVV10+U came before the relaxation, on a coarse k-mesh and with scf.lower_state_search set to standard. At that setting our DFT code can try other magnetic orders of the same cell and keep a lower one. It doesn't always try any, and no setting proves that a state is the lowest.

That run ended at an energy of -135060.8602 eV, with a net moment of 16.12 μB in its cell. It left the order that it started from, going from parallel moments on 4 Cr, 2 Yb and 2 U to opposed moments (4 Cr and 2 U up, 2 Yb down). The relaxed cell has a net moment of 16.06 μB, with opposed moments (4 Cr and 2 U up, 2 Yb down). The sizes of its atoms' moments differ from the single point's by up to 0.15 μB. The table has each atom that was given a starting moment or ended either run with at least 0.3 μB. These moments needn't add up to the cell's.

| Atom | Start (μB) | After the single point (μB) | Relaxed (μB) |
|---|---:|---:|---:|
| Cr1 | 2.87 | 3.36 | 3.45 |
| Cr2 | 2.87 | 3.27 | 3.42 |
| Cr3 | 2.87 | 3.31 | 3.42 |
| Cr4 | 2.87 | 3.34 | 3.45 |
| Yb1 | 0.42 | -0.64 | -0.74 |
| Yb2 | 0.42 | -0.59 | -0.74 |
| U1 | 2.41 | 2.63 | 2.69 |
| U2 | 2.41 | 2.61 | 2.69 |

Frequencies are curvatures of the energy at its minimum, and a low one moves a lot with a small error in the structure. So the cell and the atoms were relaxed again with the settings that give the forces: r²SCAN+rVV10 with a Hubbard U of 4.14 eV on Cr, 4.15 eV on U and 5.5 eV on Yb in our DFT code, with projector-augmented waves up to 500 eV and a mesh of 9×4×3 k-points through Γ. All the runs here are without spin–orbit coupling. Our DFT code's steps follow, between which the energy can also shift slightly as the basis follows the cell. The aim was forces under 0.004 eV/Å and stresses under 0.01 GPa. It started with every atom moved by 0.04 Å in a random direction. A first try had kept the symmetry and was set aside, since moving one atom then took the electrons to a lower state.

| Step | Energy above the lowest (meV/atom) | Largest force component (eV/Å) | Pressure (GPa) |
| --- | --- | --- | --- |
| 1 | 25.394 | 0.7589 | 4.133 |
| 2 | 13.330 | 0.8219 | -1.816 |
| 3 | 0.883 | 0.1065 | -0.141 |
| 4 | 0.425 | 0.0718 | -0.009 |
| 5 | 0.267 | 0.0154 | -0.007 |
| 6 | 0.262 | 0.0058 | 0.010 |
| 7 | 0.260 | 0.0025 | -0.001 |
| 8 | 0.000 | 0.0025 | 0.004 |

The volume went from 21.449 to 22.396 Å³ per atom. The total energy at rest is -6753.0684 eV per atom, which compares only with runs of the same build and settings and the same U. The space group is P2_1/m and the point group 2/m. The primitive cell that it returned, averaged over that symmetry, has these vectors, as rows in Å. They fix the Cartesian axes x, y and z of every tensor below:

```
 3.8999   0.0000  -0.0011
 0.0000   9.4973   0.0000
-0.0035   0.0000  12.0935
```

These are also the axes a, b and c to which the modes' labels refer.

| Atom | Fractional coordinates in the primitive cell | Moment (μB) |
| --- | --- | --- |
| Cr1 | 0.00040 0.50008 0.99946 | 3.45 |
| Cr2 | 0.50040 1.00008 0.49946 | 3.42 |
| Cr3 | 0.50040 0.50008 0.49946 | 3.42 |
| Cr4 | 0.00040 0.00007 0.99946 | 3.45 |
| Se1 | 0.00052 0.75008 0.92058 | -0.20 |
| Se2 | 0.00029 0.25007 0.07834 | -0.20 |
| Se3 | 0.49747 0.04263 0.85845 | -0.25 |
| Se4 | 0.00097 0.94750 0.64064 | -0.24 |
| Se5 | 0.99984 0.44750 0.35828 | -0.24 |
| Se6 | 0.50334 0.54263 0.14047 | -0.25 |
| Se7 | 0.50657 0.75008 0.42406 | -0.21 |
| Se8 | 0.49424 0.25007 0.57486 | -0.21 |
| Se9 | -0.00016 0.05265 0.35828 | -0.24 |
| Se10 | 0.50334 0.95752 0.14047 | -0.25 |
| Se11 | 0.49747 0.45752 0.85845 | -0.25 |
| Se12 | 1.00097 0.55265 0.64064 | -0.24 |
| Yb1 | 0.50045 0.25007 0.24931 | -0.74 |
| Yb2 | 0.50036 0.75008 0.74961 | -0.74 |
| U1 | 0.99844 0.25007 0.75633 | 2.69 |
| U2 | 0.00237 0.75008 0.24259 | 2.69 |

The spins are collinear and not all parallel, with 16.1 μB in the cell: opposed moments (4 Cr and 2 U up, 2 Yb down), reached from a parallel start; the magnetic calculations found this polymorph's lowest order in another arrangement of its atoms, so it isn't used here.

The U is the same as in the magnetic calculations, where it is calculated by linear response. A U belongs to its program's projectors, so this one is our DFT code's alone.

The tensors are averaged over the crystal's symmetry without its spins, which this order may break slightly.

On the 9×4×3 k-mesh, r²SCAN+rVV10+U gives this structure no gap. The levels are filled as a metal's, with a Gaussian smearing of 0.05 eV, and the frequencies can depend on both that width and the mesh. The response to an electric field wasn't calculated, as that is done here only for gaps above 0.3 eV.

## Displaced cells and force constants

Each atom that symmetry doesn't relate to an earlier one was moved by 0.015 Å, in as many directions as its site's symmetry needs, and in both senses unless symmetry turns one into the other. That takes 34 cells, where there would be 120 without symmetry. Our DFT code returned these energies in eV (at zero smearing) and forces along x, y and z in eV/Å, with the shifts in Å:

```
at rest; energy -135061.367757
Cr1 -0.00001 0.00000 -0.00001
Cr2 0.00001 0.00000 -0.00001
Cr3 0.00000 0.00000 -0.00001
Cr4 0.00002 0.00000 -0.00001
Se1 -0.00033 0.00000 -0.00090
Se2 0.00033 0.00000 0.00090
Se3 0.00022 -0.00007 0.00012
Se4 0.00037 0.00030 -0.00036
Se5 -0.00036 0.00029 0.00036
Se6 -0.00024 -0.00008 -0.00014
Se7 0.00217 0.00000 -0.00005
Se8 -0.00217 -0.00001 0.00006
Se9 -0.00037 -0.00029 0.00035
Se10 -0.00023 0.00007 -0.00012
Se11 0.00026 0.00008 0.00014
Se12 0.00037 -0.00029 -0.00037
Yb1 0.00173 0.00001 -0.00067
Yb2 -0.00173 -0.00001 0.00068
U1 -0.00036 0.00000 -0.00020
U2 0.00036 0.00001 0.00020

Cr1 moved by 0.01500 0.00000 0.00000; energy -135061.367028
Cr1 -0.09735 0.00119 0.00345
Cr2 -0.00003 0.00016 -0.00013
Cr3 0.00130 -0.00003 -0.00003
Cr4 0.00277 -0.00005 0.00021
Se1 0.00149 -0.00062 -0.00102
Se2 0.00216 -0.00010 0.00047
Se3 0.00062 0.00018 0.00029
Se4 0.00059 0.00010 -0.00048
Se5 -0.00205 0.00018 0.00027
Se6 0.04686 0.00012 -0.00031
Se7 0.00214 0.00073 -0.00002
Se8 -0.00205 0.00077 0.00011
Se9 -0.00007 -0.00050 0.00033
Se10 -0.00007 0.00037 -0.00007
Se11 0.04738 -0.00044 -0.00260
Se12 -0.00133 -0.00049 -0.00043
Yb1 0.00165 0.00026 -0.00079
Yb2 -0.00179 0.00035 0.00061
U1 -0.00153 -0.00105 -0.00008
U2 -0.00068 -0.00111 0.00019

Cr1 moved by 0.00000 0.01500 0.00000; energy -135061.366675
Cr1 0.00128 -0.14424 0.01108
Cr2 0.00001 -0.00070 0.00099
Cr3 -0.00010 0.00182 0.00177
Cr4 -0.00002 0.00595 0.00580
Se1 -0.00048 0.05320 -0.01594
Se2 0.00020 0.04964 -0.01271
Se3 0.00025 -0.00073 0.00001
Se4 0.00034 0.00114 -0.00081
Se5 -0.00027 -0.00153 -0.00228
Se6 -0.00075 0.01759 0.00664
Se7 0.00212 0.00000 0.00032
Se8 -0.00222 -0.00001 0.00039
Se9 -0.00040 0.00054 -0.00006
Se10 -0.00020 -0.00062 -0.00029
Se11 -0.00029 0.01764 0.00715
Se12 0.00046 -0.00213 -0.00297
Yb1 0.00172 -0.00311 -0.00792
Yb2 -0.00174 -0.00298 -0.00669
U1 -0.00031 0.00426 0.00748
U2 0.00042 0.00426 0.00797

Cr1 moved by 0.00000 0.00000 0.01500; energy -135061.366644
Cr1 0.00340 0.01106 -0.14830
Cr2 0.00004 0.00002 -0.00018
Cr3 -0.00013 0.00021 -0.00003
Cr4 0.00026 -0.00581 -0.00751
Se1 -0.00043 -0.01341 0.01799
Se2 0.00024 -0.01366 0.01972
Se3 0.00015 -0.00178 -0.00033
Se4 0.00037 -0.00086 0.00013
Se5 -0.00031 0.00083 0.00069
Se6 -0.00186 0.00537 0.04636
Se7 0.00251 -0.00015 -0.00160
Se8 -0.00183 -0.00016 -0.00147
Se9 -0.00036 -0.00147 0.00086
Se10 -0.00031 -0.00164 -0.00061
Se11 -0.00135 0.00493 0.04479
Se12 0.00044 0.00024 -0.00003
Yb1 0.00171 -0.00322 0.00309
Yb2 -0.00175 -0.00315 0.00436
U1 -0.00074 0.01128 0.01078
U2 -0.00004 0.01136 0.01128

Cr2 moved by 0.01500 0.00000 0.00000; energy -135061.367083
Cr1 0.00016 0.00001 0.00002
Cr2 -0.08975 0.00110 0.00112
Cr3 0.00600 -0.00007 0.00044
Cr4 0.00112 0.00011 -0.00014
Se1 -0.00032 -0.00001 -0.00096
Se2 0.00035 -0.00002 0.00086
Se3 -0.00106 -0.00041 0.00027
Se4 0.04141 -0.00015 0.00072
Se5 0.00028 0.00021 0.00032
Se6 -0.00037 -0.00013 -0.00012
Se7 0.00261 -0.00015 -0.00012
Se8 -0.00170 -0.00064 -0.00036
Se9 0.04067 0.00005 -0.00072
Se10 -0.00151 -0.00025 0.00004
Se11 0.00014 0.00004 0.00022
Se12 0.00102 -0.00038 -0.00043
Yb1 0.00198 0.00009 -0.00060
Yb2 -0.00148 0.00017 0.00074
U1 -0.00014 0.00022 -0.00075
U2 0.00060 0.00022 -0.00056

Cr2 moved by 0.00000 0.01500 0.00000; energy -135061.366639
Cr1 0.00013 -0.00073 0.00001
Cr2 0.00111 -0.14911 -0.01641
Cr3 0.00006 0.00859 -0.00754
Cr4 0.00008 0.00179 -0.00022
Se1 -0.00035 -0.00034 -0.00100
Se2 0.00032 -0.00038 0.00079
Se3 -0.00004 0.00054 0.00100
Se4 0.00048 0.01927 -0.00873
Se5 -0.00019 -0.00178 0.00060
Se6 -0.00060 -0.00128 -0.00080
Se7 0.00093 0.05158 0.01740
Se8 -0.00345 0.05542 0.01903
Se9 -0.00027 0.01877 -0.00783
Se10 -0.00049 0.00063 0.00083
Se11 -0.00009 -0.00114 -0.00049
Se12 0.00053 -0.00229 -0.00017
Yb1 0.00170 0.00393 -0.00547
Yb2 -0.00176 0.00380 -0.00405
U1 0.00061 -0.00357 0.00635
U2 0.00132 -0.00366 0.00664

Cr2 moved by 0.00000 0.00000 0.01500; energy -135061.366736
Cr1 -0.00006 0.00100 -0.00019
Cr2 0.00112 -0.01634 -0.13617
Cr3 0.00045 0.00754 -0.00608
Cr4 -0.00006 -0.00177 -0.00004
Se1 -0.00036 0.00041 0.00198
Se2 0.00031 0.00037 0.00378
Se3 0.00047 0.00079 0.00090
Se4 0.00024 -0.00359 0.04089
Se5 -0.00032 -0.00037 -0.00222
Se6 -0.00026 -0.00112 0.00028
Se7 0.00180 0.01376 0.01860
Se8 -0.00255 0.01396 0.01861
Se9 -0.00050 -0.00353 0.03982
Se10 0.00002 0.00092 0.00068
Se11 0.00025 -0.00095 0.00060
Se12 0.00041 -0.00095 -0.00297
Yb1 0.00177 -0.00878 0.00587
Yb2 -0.00169 -0.00889 0.00726
U1 -0.00089 0.00382 0.00404
U2 -0.00014 0.00374 0.00431

Se1 moved by 0.00570 0.01388 0.00000; energy -135061.366706
Cr1 0.00039 0.04614 -0.01197
Cr2 0.00001 -0.00035 0.00035
Cr3 0.00002 -0.00031 -0.00040
Cr4 0.00101 0.04919 0.01311
Se1 -0.02263 -0.14193 -0.00191
Se2 -0.00019 0.00301 0.00096
Se3 0.00263 0.01596 -0.00416
Se4 0.00076 0.00300 -0.00119
Se5 -0.00059 0.00052 0.00113
Se6 0.00104 0.00226 -0.00229
Se7 0.00216 -0.00005 -0.00011
Se8 -0.00203 -0.00017 0.00007
Se9 -0.00041 -0.00008 -0.00038
Se10 0.00039 0.00214 0.00194
Se11 0.00175 0.01560 0.00458
Se12 0.00056 0.00255 0.00047
Yb1 0.00185 -0.00033 -0.00066
Yb2 0.01289 0.00137 0.00055
U1 -0.00018 0.00001 -0.00028
U2 0.00056 0.00149 0.00017

Se1 moved by -0.00570 -0.01388 0.00000; energy -135061.366712
Cr1 -0.00030 -0.04907 0.01319
Cr2 0.00004 0.00032 -0.00039
Cr3 -0.00005 0.00034 0.00035
Cr4 -0.00107 -0.04622 -0.01189
Se1 0.02197 0.14200 -0.00210
Se2 0.00085 -0.00303 0.00100
Se3 -0.00205 -0.01575 0.00443
Se4 -0.00005 -0.00241 0.00047
Se5 -0.00008 0.00008 -0.00038
Se6 -0.00157 -0.00236 0.00195
Se7 0.00218 0.00003 -0.00005
Se8 -0.00231 0.00016 0.00010
Se9 -0.00038 -0.00053 0.00108
Se10 -0.00082 -0.00207 -0.00219
Se11 -0.00140 -0.01573 -0.00425
Se12 0.00021 -0.00301 -0.00127
Yb1 0.00160 0.00036 -0.00070
Yb2 -0.01636 -0.00159 0.00054
U1 -0.00053 -0.00004 -0.00017
U2 0.00014 -0.00145 0.00025

Se1 moved by 0.00000 0.00000 0.01500; energy -135061.367017
Cr1 -0.00029 -0.01456 0.01887
Cr2 -0.00004 -0.00008 0.00291
Cr3 -0.00005 0.00007 0.00290
Cr4 -0.00022 0.01457 0.01887
Se1 -0.00010 0.00001 -0.08988
Se2 0.00028 0.00001 0.00051
Se3 0.00035 -0.00227 0.00277
Se4 0.00038 0.00202 -0.00141
Se5 -0.00050 -0.00194 -0.00109
Se6 -0.00017 -0.00930 0.00606
Se7 0.00246 -0.00001 0.00016
Se8 -0.00200 -0.00001 -0.00119
Se9 -0.00053 0.00196 -0.00108
Se10 -0.00015 0.00929 0.00608
Se11 0.00040 0.00228 0.00280
Se12 0.00039 -0.00201 -0.00141
Yb1 0.00177 -0.00003 -0.00290
Yb2 -0.00150 -0.00001 0.04469
U1 -0.00066 0.00001 0.00013
U2 0.00020 0.00001 -0.00785

Se1 moved by 0.00000 0.00000 -0.01500; energy -135061.367146
Cr1 0.00023 0.01407 -0.01883
Cr2 0.00006 0.00007 -0.00285
Cr3 0.00005 -0.00008 -0.00285
Cr4 0.00030 -0.01406 -0.01883
Se1 -0.00055 0.00001 0.09099
Se2 0.00038 0.00001 0.00121
Se3 0.00009 0.00205 -0.00248
Se4 0.00036 -0.00116 0.00045
Se5 -0.00023 0.00258 0.00174
Se6 -0.00034 0.00890 -0.00629
Se7 0.00190 -0.00001 -0.00008
Se8 -0.00237 -0.00002 0.00118
Se9 -0.00025 -0.00256 0.00175
Se10 -0.00033 -0.00891 -0.00627
Se11 0.00014 -0.00204 -0.00244
Se12 0.00036 0.00117 0.00045
Yb1 0.00171 -0.00003 0.00161
Yb2 -0.00197 -0.00001 -0.04612
U1 -0.00019 0.00001 -0.00040
U2 0.00066 0.00001 0.00803

Se3 moved by 0.01500 0.00000 0.00000; energy -135061.367037
Cr1 0.00037 0.00002 -0.00003
Cr2 -0.00133 -0.00026 0.00019
Cr3 -0.00010 0.00038 0.00001
Cr4 0.04709 0.00017 -0.00028
Se1 0.00483 0.00036 -0.00068
Se2 0.00287 -0.00025 0.00099
Se3 -0.09528 -0.00162 0.00313
Se4 0.01075 0.00057 -0.00038
Se5 -0.00055 0.00023 0.00025
Se6 -0.00046 0.00016 -0.00041
Se7 0.00143 0.00011 -0.00026
Se8 -0.00015 0.00046 -0.00037
Se9 0.00517 -0.00018 0.00033
Se10 -0.00259 0.00133 -0.00204
Se11 0.00095 0.00037 -0.00008
Se12 -0.00068 -0.00027 -0.00018
Yb1 0.00141 -0.00042 -0.00036
Yb2 -0.00013 -0.00013 0.00027
U1 0.02604 0.00009 -0.00175
U2 0.00037 -0.00113 0.00162

Se3 moved by -0.01500 0.00000 0.00000; energy -135061.367041
Cr1 -0.00020 -0.00006 0.00006
Cr2 0.00130 0.00027 -0.00030
Cr3 0.00010 -0.00033 0.00001
Cr4 -0.04717 -0.00090 0.00299
Se1 -0.00550 -0.00044 -0.00100
Se2 -0.00218 0.00026 0.00077
Se3 0.09593 0.00124 -0.00465
Se4 -0.01003 0.00000 -0.00047
Se5 -0.00022 0.00037 0.00047
Se6 -0.00009 -0.00030 0.00016
Se7 0.00290 -0.00009 0.00019
Se8 -0.00398 -0.00047 0.00057
Se9 -0.00585 -0.00046 0.00037
Se10 0.00201 -0.00120 0.00188
Se11 -0.00053 -0.00037 0.00030
Se12 0.00134 -0.00038 -0.00060
Yb1 0.00204 0.00041 -0.00106
Yb2 -0.00332 0.00007 0.00109
U1 -0.02687 0.00122 0.00042
U2 0.00035 0.00114 -0.00126

Se3 moved by 0.00000 0.01500 0.00000; energy -135061.367108
Cr1 0.00025 -0.00071 -0.00172
Cr2 -0.00034 0.00060 0.00083
Cr3 0.00004 -0.00115 0.00102
Cr4 0.00019 0.01748 -0.00522
Se1 -0.00017 0.01664 -0.00304
Se2 0.00006 0.00244 0.00998
Se3 -0.00118 -0.08076 0.02130
Se4 0.00079 0.00203 0.00150
Se5 -0.00036 -0.00018 -0.00042
Se6 -0.00033 -0.00064 0.00000
Se7 0.00233 -0.00029 -0.00019
Se8 -0.00166 0.00082 -0.00401
Se9 -0.00050 0.00089 -0.00108
Se10 0.00095 -0.00075 -0.00367
Se11 -0.00010 0.00635 -0.00005
Se12 0.00023 -0.00078 -0.00257
Yb1 0.00176 0.00080 -0.00040
Yb2 -0.00171 0.00781 0.00136
U1 -0.00046 0.03024 -0.01452
U2 0.00024 -0.00082 0.00087

Se3 moved by 0.00000 -0.01500 0.00000; energy -135061.367194
Cr1 -0.00029 0.00064 0.00173
Cr2 0.00033 -0.00060 -0.00086
Cr3 -0.00004 0.00117 -0.00106
Cr4 -0.00011 -0.01775 0.00505
Se1 -0.00058 -0.01690 0.00129
Se2 0.00059 -0.00239 -0.00821
Se3 0.00163 0.08136 -0.01981
Se4 -0.00003 -0.00140 -0.00208
Se5 -0.00036 0.00078 0.00116
Se6 -0.00017 0.00049 -0.00033
Se7 0.00203 0.00027 0.00008
Se8 -0.00266 -0.00081 0.00411
Se9 -0.00026 -0.00150 0.00178
Se10 -0.00136 0.00094 0.00353
Se11 0.00062 -0.00597 0.00036
Se12 0.00052 0.00022 0.00186
Yb1 0.00170 -0.00081 -0.00090
Yb2 -0.00170 -0.00902 -0.00058
U1 -0.00031 -0.02960 0.01332
U2 0.00047 0.00086 -0.00049

Se3 moved by 0.00000 0.00000 0.01500; energy -135061.367040
Cr1 0.00008 -0.00014 -0.00050
Cr2 0.00016 0.00094 0.00074
Cr3 0.00005 0.00069 0.00045
Cr4 -0.00146 -0.00720 0.04649
Se1 -0.00019 -0.00458 0.00170
Se2 0.00026 0.00205 0.00708
Se3 0.00372 0.02088 -0.09314
Se4 -0.00002 0.00433 0.01442
Se5 -0.00039 0.00040 0.00022
Se6 -0.00068 -0.00025 -0.00056
Se7 0.00185 -0.00015 0.00084
Se8 -0.00267 -0.00167 0.00445
Se9 -0.00015 -0.00073 0.00152
Se10 -0.00200 -0.00362 0.00641
Se11 0.00050 0.00024 -0.00135
Se12 0.00030 -0.00311 -0.00013
Yb1 0.00172 -0.00034 -0.00104
Yb2 -0.00173 0.00686 0.00267
U1 -0.00028 -0.01484 0.01026
U2 0.00096 0.00027 -0.00059

Se3 moved by 0.00000 0.00000 -0.01500; energy -135061.367092
Cr1 -0.00011 0.00012 0.00047
Cr2 -0.00015 -0.00092 -0.00084
Cr3 -0.00005 -0.00063 -0.00045
Cr4 0.00143 0.00661 -0.04467
Se1 -0.00048 0.00484 -0.00353
Se2 0.00040 -0.00234 -0.00525
Se3 -0.00355 -0.02020 0.09133
Se4 0.00084 -0.00377 -0.01527
Se5 -0.00024 0.00001 0.00065
Se6 0.00006 0.00000 0.00003
Se7 0.00249 0.00013 -0.00092
Se8 -0.00165 0.00165 -0.00443
Se9 -0.00070 -0.00001 -0.00105
Se10 0.00169 0.00345 -0.00589
Se11 0.00042 -0.00015 0.00195
Se12 0.00039 0.00257 -0.00076
Yb1 0.00174 0.00096 -0.00032
Yb2 -0.00172 -0.00735 -0.00136
U1 -0.00053 0.01503 -0.01065
U2 -0.00026 -0.00003 0.00094

Se4 moved by 0.01500 0.00000 0.00000; energy -135061.367195
Cr1 0.00024 -0.00006 0.00001
Cr2 0.04102 0.00050 -0.00141
Cr3 0.00067 -0.00016 0.00002
Cr4 -0.00166 -0.00011 0.00008
Se1 0.00043 0.00023 -0.00098
Se2 -0.00003 0.00011 0.00073
Se3 0.01063 0.00044 -0.00031
Se4 -0.07567 -0.00016 0.00119
Se5 -0.00049 0.00017 0.00044
Se6 -0.00038 -0.00010 -0.00026
Se7 0.00513 0.00026 0.00014
Se8 0.00209 0.00035 -0.00001
Se9 -0.00053 -0.00028 -0.00015
Se10 0.00526 -0.00008 0.00023
Se11 -0.00076 0.00026 0.00011
Se12 -0.00058 -0.00007 -0.00044
Yb1 0.00099 0.00023 -0.00059
Yb2 0.01083 -0.00142 0.00104
U1 0.00251 0.00006 0.00009
U2 0.00031 -0.00016 0.00001

Se4 moved by -0.01500 0.00000 0.00000; energy -135061.367177
Cr1 -0.00018 0.00001 -0.00002
Cr2 -0.04102 0.00029 -0.00114
Cr3 -0.00066 0.00016 -0.00009
Cr4 0.00161 0.00009 -0.00003
Se1 -0.00110 -0.00009 -0.00098
Se2 0.00069 -0.00012 0.00099
Se3 -0.01017 -0.00046 0.00059
Se4 0.07643 0.00055 0.00000
Se5 -0.00024 0.00043 0.00034
Se6 -0.00016 -0.00004 -0.00006
Se7 -0.00079 -0.00020 -0.00024
Se8 -0.00643 -0.00025 0.00010
Se9 -0.00021 -0.00035 0.00076
Se10 -0.00567 0.00020 -0.00038
Se11 0.00124 -0.00014 0.00019
Se12 0.00129 -0.00034 -0.00028
Yb1 0.00246 -0.00021 -0.00074
Yb2 -0.01428 0.00023 0.00103
U1 -0.00322 0.00007 -0.00045
U2 0.00041 0.00019 0.00039

Se4 moved by 0.00000 0.01500 0.00000; energy -135061.367180
Cr1 -0.00020 0.00090 -0.00118
Cr2 -0.00005 0.01921 -0.00359
Cr3 0.00009 -0.00197 0.00061
Cr4 0.00016 -0.00175 -0.00052
Se1 -0.00041 0.00288 0.00072
Se2 0.00034 0.00019 0.00312
Se3 0.00051 0.00176 0.00410
Se4 0.00001 -0.07226 0.00594
Se5 -0.00024 -0.00157 -0.00073
Se6 -0.00016 -0.00055 -0.00039
Se7 0.00194 0.00299 0.00848
Se8 -0.00137 0.01258 -0.00615
Se9 -0.00034 0.00212 -0.00687
Se10 -0.00011 0.00120 -0.00041
Se11 0.00017 -0.00029 0.00300
Se12 0.00024 0.01068 -0.00529
Yb1 0.00177 -0.00287 -0.00017
Yb2 -0.00163 0.01078 -0.00804
U1 -0.00124 0.01478 0.00640
U2 0.00051 0.00121 0.00094

Se4 moved by 0.00000 -0.01500 0.00000; energy -135061.367262
Cr1 0.00011 -0.00091 0.00115
Cr2 0.00005 -0.01882 0.00350
Cr3 -0.00009 0.00213 -0.00069
Cr4 -0.00006 0.00179 0.00055
Se1 -0.00021 -0.00313 -0.00248
Se2 0.00033 -0.00028 -0.00142
Se3 -0.00015 -0.00196 -0.00399
Se4 0.00070 0.07147 -0.00771
Se5 -0.00047 0.00216 0.00151
Se6 -0.00031 0.00046 0.00010
Se7 0.00241 -0.00308 -0.00867
Se8 -0.00293 -0.01241 0.00616
Se9 -0.00042 -0.00295 0.00763
Se10 -0.00034 -0.00114 0.00020
Se11 0.00040 0.00040 -0.00270
Se12 0.00051 -0.01165 0.00469
Yb1 0.00168 0.00317 -0.00121
Yb2 -0.00186 -0.01052 0.00993
U1 0.00050 -0.01344 -0.00603
U2 0.00017 -0.00129 -0.00058

Se4 moved by 0.00000 0.00000 0.01500; energy -135061.367179
Cr1 -0.00006 -0.00039 0.00050
Cr2 0.00002 -0.00793 0.03948
Cr3 -0.00004 -0.00019 -0.00263
Cr4 -0.00009 0.00266 0.00036
Se1 -0.00027 -0.00091 -0.00175
Se2 0.00038 -0.00082 -0.00053
Se3 0.00032 0.00192 0.01509
Se4 0.00096 0.00660 -0.08394
Se5 -0.00033 0.00142 0.00144
Se6 -0.00030 0.00067 -0.00039
Se7 0.00209 0.00258 0.00655
Se8 -0.00235 -0.00422 0.00042
Se9 -0.00082 -0.00748 0.00848
Se10 -0.00030 -0.00142 0.00124
Se11 0.00040 0.00238 0.00047
Se12 0.00029 0.00479 0.00145
Yb1 0.00162 0.00291 -0.00124
Yb2 -0.00166 -0.01056 0.00966
U1 -0.00053 0.00802 0.00571
U2 0.00067 -0.00002 -0.00041

Se4 moved by 0.00000 0.00000 -0.01500; energy -135061.361508
Cr1 0.00027 0.00448 -0.00047
Cr2 0.00082 0.01787 -0.03002
Cr3 0.00092 -0.00883 0.01388
Cr4 0.00003 -0.00677 -0.00024
Se1 -0.00040 0.00077 0.00470
Se2 -0.00050 0.00054 0.08163
Se3 0.00249 0.00102 -0.01229
Se4 -0.00178 -0.00065 0.07957
Se5 -0.00019 -0.00941 -0.01492
Se6 -0.00289 -0.02464 0.00519
Se7 -0.00052 -0.00253 -0.00792
Se8 0.00028 0.00406 -0.00394
Se9 0.00021 0.01525 -0.02291
Se10 -0.00275 0.02530 0.00387
Se11 0.00276 -0.00521 0.00230
Se12 -0.00120 -0.01183 -0.00758
Yb1 0.00061 -0.00238 -0.08116
Yb2 -0.00062 0.01061 -0.00888
U1 -0.00434 -0.00769 -0.00069
U2 0.00682 0.00004 -0.00011

Se7 moved by 0.00570 0.01388 0.00000; energy -135061.366728
Cr1 0.00069 -0.00002 -0.00002
Cr2 -0.00034 0.05059 0.01332
Cr3 0.00066 0.04839 -0.01234
Cr4 -0.00066 0.00001 0.00023
Se1 -0.00034 -0.00002 -0.00080
Se2 0.00047 -0.00015 0.00098
Se3 0.00004 -0.00026 -0.00010
Se4 0.00174 0.00298 0.00200
Se5 0.00094 0.01144 0.00414
Se6 0.00007 0.00054 0.00116
Se7 -0.01970 -0.14187 -0.00135
Se8 -0.00279 0.00456 0.00021
Se9 0.00159 0.01164 -0.00354
Se10 0.00086 0.00102 -0.00182
Se11 -0.00010 -0.00020 0.00014
Se12 0.00125 0.00262 -0.00283
Yb1 0.00175 -0.00096 -0.00062
Yb2 -0.00174 0.00067 0.00059
U1 -0.00020 0.00113 -0.00006
U2 0.01584 0.00788 0.00068

Se7 moved by -0.00570 -0.01388 0.00000; energy -135061.366693
Cr1 -0.00072 0.00003 -0.00004
Cr2 0.00015 -0.04744 -0.01205
Cr3 -0.00051 -0.05157 0.01360
Cr4 0.00069 -0.00001 -0.00027
Se1 -0.00033 0.00001 -0.00101
Se2 0.00019 0.00015 0.00083
Se3 0.00043 0.00009 0.00040
Se4 -0.00099 -0.00243 -0.00277
Se5 -0.00172 -0.01103 -0.00341
Se6 -0.00052 -0.00064 -0.00142
Se7 0.02408 0.14189 -0.00136
Se8 -0.00159 -0.00460 0.00012
Se9 -0.00223 -0.01201 0.00428
Se10 -0.00143 -0.00093 0.00152
Se11 0.00063 0.00036 0.00014
Se12 -0.00053 -0.00315 0.00206
Yb1 0.00171 0.00096 -0.00076
Yb2 -0.00172 -0.00066 0.00079
U1 -0.00049 -0.00111 -0.00039
U2 -0.01510 -0.00790 -0.00028

Se7 moved by 0.00000 0.00000 0.01500; energy -135061.366844
Cr1 0.00003 0.00035 -0.00157
Cr2 -0.00025 0.01846 0.01859
Cr3 -0.00025 -0.01846 0.01859
Cr4 0.00006 -0.00035 -0.00156
Se1 -0.00044 0.00000 -0.00080
Se2 0.00030 -0.00001 -0.00035
Se3 0.00000 -0.00017 0.00101
Se4 0.00058 0.00896 0.00628
Se5 -0.00040 0.00652 0.00073
Se6 -0.00071 0.00398 0.00426
Se7 0.00217 0.00000 -0.11908
Se8 -0.00207 -0.00001 -0.00343
Se9 -0.00041 -0.00652 0.00072
Se10 -0.00070 -0.00399 0.00428
Se11 0.00004 0.00018 0.00104
Se12 0.00058 -0.00895 0.00627
Yb1 0.00172 0.00001 0.00035
Yb2 -0.00173 -0.00001 -0.00396
U1 -0.00012 0.00000 -0.00193
U2 0.00161 0.00001 0.07052

Se7 moved by 0.00000 0.00000 -0.01500; energy -135061.366863
Cr1 -0.00008 -0.00034 0.00150
Cr2 0.00023 -0.01793 -0.01858
Cr3 0.00022 0.01792 -0.01859
Cr4 -0.00001 0.00035 0.00151
Se1 -0.00026 0.00001 -0.00097
Se2 0.00038 0.00001 0.00210
Se3 0.00043 0.00005 -0.00075
Se4 0.00018 -0.00819 -0.00693
Se5 -0.00029 -0.00580 0.00007
Se6 0.00021 -0.00411 -0.00462
Se7 0.00216 -0.00001 0.12172
Se8 -0.00231 -0.00001 0.00360
Se9 -0.00031 0.00581 0.00007
Se10 0.00023 0.00411 -0.00459
Se11 0.00047 -0.00004 -0.00072
Se12 0.00018 0.00820 -0.00694
Yb1 0.00172 -0.00002 -0.00171
Yb2 -0.00173 -0.00001 0.00528
U1 -0.00053 0.00001 0.00152
U2 -0.00089 0.00001 -0.07299

Yb1 moved by 0.00570 0.01388 0.00000; energy -135061.367370
Cr1 0.00028 -0.00299 -0.00302
Cr2 0.00025 0.00360 -0.00794
Cr3 -0.00003 0.00356 0.00850
Cr4 -0.00032 -0.00308 0.00291
Se1 -0.00021 -0.00031 -0.00073
Se2 0.01467 0.00136 0.00124
Se3 -0.00026 0.00086 -0.00080
Se4 0.00029 -0.00228 0.00220
Se5 0.00542 0.00994 0.01021
Se6 0.00058 0.00750 -0.00693
Se7 0.00217 -0.00097 -0.00012
Se8 -0.00215 0.00068 0.00011
Se9 0.00330 0.00979 -0.00907
Se10 0.00034 0.00686 0.00637
Se11 0.00051 0.00080 0.00096
Se12 -0.00018 -0.00325 -0.00328
Yb1 -0.02329 -0.04848 -0.00131
Yb2 -0.00157 0.00782 0.00077
U1 -0.00026 -0.00414 -0.00008
U2 0.00049 0.01273 0.00000

Yb1 moved by -0.00570 -0.01388 0.00000; energy -135061.367344
Cr1 -0.00027 0.00308 0.00291
Cr2 -0.00020 -0.00352 0.00846
Cr3 0.00004 -0.00360 -0.00798
Cr4 0.00034 0.00298 -0.00299
Se1 -0.00046 0.00034 -0.00077
Se2 -0.01453 -0.00144 0.00105
Se3 0.00063 -0.00081 0.00089
Se4 0.00044 0.00323 -0.00315
Se5 -0.00563 -0.00976 -0.00907
Se6 -0.00091 -0.00691 0.00628
Se7 0.00214 0.00095 -0.00011
Se8 -0.00214 -0.00070 0.00011
Se9 -0.00472 -0.01012 0.01009
Se10 -0.00063 -0.00752 -0.00686
Se11 0.00008 -0.00082 -0.00070
Se12 0.00080 0.00235 0.00226
Yb1 0.02697 0.04870 -0.00111
Yb2 -0.00182 -0.00786 0.00072
U1 -0.00039 0.00412 -0.00018
U2 0.00028 -0.01268 0.00013

Yb1 moved by 0.00000 0.00000 0.01500; energy -135061.367148
Cr1 -0.00011 -0.00719 0.00366
Cr2 0.00007 -0.00485 0.00655
Cr3 0.00007 0.00482 0.00654
Cr4 -0.00009 0.00720 0.00366
Se1 -0.00026 0.00002 -0.00312
Se2 0.00039 0.00007 0.04490
Se3 0.00053 0.00019 -0.00025
Se4 0.00044 0.00081 -0.00091
Se5 -0.00036 0.00956 0.00942
Se6 -0.00066 -0.00095 0.00178
Se7 0.00237 0.00000 0.00094
Se8 -0.00243 -0.00001 -0.00464
Se9 -0.00038 -0.00948 0.00947
Se10 -0.00064 0.00095 0.00182
Se11 0.00062 -0.00018 -0.00021
Se12 0.00044 -0.00079 -0.00091
Yb1 0.00150 -0.00016 -0.07889
Yb2 -0.00167 -0.00003 0.00284
U1 -0.00033 0.00002 0.00488
U2 0.00050 0.00000 -0.00756

Yb1 moved by 0.00000 0.00000 -0.01500; energy -135061.367172
Cr1 0.00007 0.00739 -0.00379
Cr2 -0.00006 0.00467 -0.00660
Cr3 -0.00006 -0.00467 -0.00660
Cr4 0.00011 -0.00739 -0.00379
Se1 -0.00035 0.00000 0.00139
Se2 0.00031 0.00000 -0.04592
Se3 -0.00015 -0.00032 0.00048
Se4 0.00028 -0.00023 0.00025
Se5 -0.00036 -0.00844 -0.00842
Se6 0.00018 0.00097 -0.00226
Se7 0.00198 0.00000 -0.00112
Se8 -0.00192 -0.00001 0.00461
Se9 -0.00037 0.00845 -0.00842
Se10 0.00020 -0.00097 -0.00224
Se11 -0.00011 0.00032 0.00050
Se12 0.00029 0.00024 0.00025
Yb1 0.00193 -0.00001 0.08050
Yb2 -0.00181 0.00000 -0.00160
U1 -0.00035 0.00001 -0.00538
U2 0.00020 0.00000 0.00812

U1 moved by 0.00570 0.01388 0.00000; energy -135061.366920
Cr1 -0.00127 0.00406 0.01035
Cr2 0.00028 -0.00298 0.00325
Cr3 -0.00013 -0.00374 -0.00375
Cr4 0.00043 0.00384 -0.01060
Se1 -0.00016 0.00031 -0.00095
Se2 0.00054 0.00122 0.00077
Se3 0.00955 0.02716 -0.01323
Se4 0.00154 0.01272 0.00672
Se5 -0.00020 0.00125 0.00068
Se6 0.00070 -0.00082 -0.00005
Se7 0.00232 0.00121 0.00006
Se8 0.01333 0.00803 0.00054
Se9 -0.00057 0.00074 0.00029
Se10 -0.00116 -0.00075 0.00034
Se11 0.01109 0.02818 0.01450
Se12 0.00137 0.01372 -0.00808
Yb1 0.00180 -0.00356 -0.00069
Yb2 -0.00162 0.01204 0.00070
U1 -0.03826 -0.10579 -0.00079
U2 0.00043 0.00318 -0.00012

U1 moved by -0.00570 -0.01388 0.00000; energy -135061.366912
Cr1 0.00127 -0.00387 -0.01029
Cr2 -0.00032 0.00300 -0.00334
Cr3 0.00013 0.00370 0.00364
Cr4 -0.00043 -0.00403 0.01065
Se1 -0.00051 0.00001 -0.00075
Se2 0.00013 -0.00149 0.00097
Se3 -0.00977 -0.02803 0.01435
Se4 -0.00074 -0.01287 -0.00780
Se5 -0.00050 -0.00077 0.00022
Se6 -0.00121 0.00062 -0.00021
Se7 0.00203 -0.00118 -0.00011
Se8 -0.01762 -0.00794 -0.00038
Se9 -0.00019 -0.00153 0.00027
Se10 0.00072 0.00083 -0.00042
Se11 -0.00985 -0.02714 -0.01325
Se12 -0.00070 -0.01320 0.00669
Yb1 0.00166 0.00414 -0.00070
Yb2 -0.00183 -0.01271 0.00058
U1 0.03748 0.10554 -0.00059
U2 0.00029 -0.00307 0.00042

U1 moved by 0.00000 0.00000 0.01500; energy -135061.366801
Cr1 0.00007 0.00787 0.01109
Cr2 -0.00063 0.00636 0.00413
Cr3 -0.00063 -0.00635 0.00413
Cr4 0.00007 -0.00786 0.01109
Se1 -0.00049 0.00000 -0.00054
Se2 0.00027 0.00000 -0.00709
Se3 -0.00083 -0.01416 0.01063
Se4 0.00063 0.00648 0.00542
Se5 -0.00058 -0.00047 -0.00022
Se6 0.00117 -0.00071 -0.00090
Se7 0.00261 0.00000 -0.00181
Se8 -0.00089 0.00000 0.07035
Se9 -0.00058 0.00047 -0.00023
Se10 0.00117 0.00071 -0.00090
Se11 -0.00082 0.01417 0.01064
Se12 0.00062 -0.00647 0.00541
Yb1 0.00183 0.00000 0.00445
Yb2 -0.00190 0.00000 -0.00717
U1 -0.00071 0.00000 -0.12169
U2 -0.00036 0.00000 0.00318

U1 moved by 0.00000 0.00000 -0.01500; energy -135061.366863
Cr1 -0.00008 -0.00759 -0.01096
Cr2 0.00070 -0.00665 -0.00424
Cr3 0.00069 0.00664 -0.00424
Cr4 -0.00002 0.00760 -0.01096
Se1 -0.00019 0.00001 -0.00117
Se2 0.00044 0.00001 0.00869
Se3 0.00135 0.01373 -0.01027
Se4 0.00008 -0.00594 -0.00631
Se5 -0.00018 0.00107 0.00092
Se6 -0.00169 0.00059 0.00060
Se7 0.00176 -0.00001 0.00166
Se8 -0.00342 -0.00001 -0.07317
Se9 -0.00020 -0.00106 0.00093
Se10 -0.00166 -0.00059 0.00062
Se11 0.00140 -0.01372 -0.01024
Se12 0.00008 0.00596 -0.00631
Yb1 0.00161 -0.00002 -0.00581
Yb2 -0.00153 -0.00001 0.00852
U1 -0.00012 0.00001 0.12441
U2 0.00102 0.00001 -0.00271
```

Within one electronic state a cell's energy rises by minus its shift times the mean of the moved atom's forces at rest and after the move. The worst misfit is in the cell with Se4 moved by 0.00000 0.00000 -0.01500, whose energy changes by 6.25 meV where its forces imply 0.59. A misfit of over 1 meV is counted as another state.

The force constants are Φ(iα, jβ) = −ΔF(jβ)/Δu(iα), with the forces at rest taken off. In the first cell the force on Cr1 changes by -0.09734 eV/Å along its shift, so its spring that way is 0.09734/0.015 = 6.489 eV/Å² from this one sense. The two senses are averaged, and symmetry supplies the other atoms.

An exact Φ is symmetric, and each row sums to zero over the atoms, since moving the whole crystal costs nothing. The raw one is asymmetric by 0.19 eV/Å² in root mean square and 2.7 at most, and its sums miss zero by up to 0.0021. Both faults were taken out. That repair, weighted by the masses and applied to a mode's eigenvector, measures the mode's noise, which is taken as no less than the root-mean-square asymmetry divided by the mode's mean mass, weighted by the squared displacements. For the lowest mode its size is 0.029 eV/Å²/amu, which is worth 521.47 × √0.029 = 88.8 cm⁻¹. A mode whose frequency is under its own noise can't be told from zero.

Each site's own block of Φ gives the springs that hold it when all other atoms stand still, and the frequencies at which it would rattle alone:

| Site | Atoms | Principal springs (eV/Å²) | Lone frequencies (cm⁻¹) |
| --- | --- | --- | --- |
| Cr1 | 2 | 6.47 9.00 10.52 | 184 217 235 |
| Cr2 | 2 | 5.98 8.31 10.63 | 177 208 236 |
| Se1 | 2 | 3.91 5.75 10.23 | 116 141 188 |
| Se3 | 4 | 4.30 6.31 7.29 | 122 147 158 |
| Se4 | 4 | 4.63 5.06 5.68 | 126 132 140 |
| Se7 | 2 | 3.84 8.04 10.23 | 115 166 188 |
| Yb1 | 2 | 3.51 4.41 5.59 | 74 83 94 |
| U1 | 2 | 6.65 7.61 8.19 | 87 93 97 |

## The modes

Where an element has no stable isotope, one isotope's mass is used: U-238. Dividing Φ by the square roots of the two masses gives the dynamical matrix, whose eigenvalues are the squared frequencies. Three are the crystal's rigid translations, which leaves 57 optical modes. The matrix was first split by the point group's representations, so that each mode has a label however close two frequencies lie. By symmetry the optical modes are 14Ag + 10Bg, allowed in Raman spectra alone; 15Au + 18Bu, allowed in infrared spectra alone.

For the highest mode the eigenvalue is 0.2748 eV/Å²/amu, and 521.47 × √0.2748 = 273.4 cm⁻¹. The number of atoms that take part is the inverse of the sum of the squares of their shares of the kinetic energy.

| Mode | cm⁻¹ | THz | Symmetry | Allowed in | Atoms taking part | Kinetic energy and motion |
| --- | --- | --- | --- | --- | --- | --- |
| 1 | 40.9 | 1.23 | Bu | infrared | 11.7 | Se 50%, Yb 23%, U 20% |
| 2 | 45.9 | 1.38 | Bu | infrared | 12.0 | Se 65%, U 17% |
| 3 | 50.0 | 1.50 | Bg | Raman | 6.7 | Yb 41%, U 34%, Se 25% |
| 4 | 50.4 | 1.51 | Ag | Raman | 7.0 | Yb 43%, Se 30%, U 27% |
| 5 | 50.6 | 1.52 | Au | infrared | 7.9 | Yb 46%, Se 28% |
| 6 | 57.7 | 1.73 | Ag | Raman | 6.6 | U 44%, Yb 29%, Se 27% |
| 7 | 59.9 | 1.79 | Bu | infrared | 6.3 | Yb 46%, U 30%, Se 23% |
| 8 | 65.6 | 1.97 | Ag | Raman | 4.8 | U 61%, Se 27% |
| 9 | 67.4 | 2.02 | Au | infrared | 16.4 | Se 65%, Cr 20% |
| 10 | 68.0 | 2.04 | Ag | Raman | 4.1 | Yb 66%, U 18%, Se 16% |
| 11 | 74.6 | 2.24 | Au | infrared | 12.1 | Se 72%, Cr 24% |
| 12 | 77.4 | 2.32 | Au | infrared | 15.3 | Se 68%, Cr 19% |
| 13 | 83.4 | 2.50 | Bu | infrared | 10.0 | Se 59%, Cr 28% |
| 14 | 86.0 | 2.58 | Bg | Raman | 5.0 | Yb 52%, U 36% |
| 15 | 94.7 | 2.84 | Au | infrared | 14.3 | Se 52%, Cr 19%, U 19% |
| 16 | 97.6 | 2.93 | Bu | infrared | 11.0 | Se 54%, Cr 25% |
| 17 | 102.3 | 3.07 | Au | infrared | 10.5 | Se 63%, Cr 37% |
| 18 | 112.1 | 3.36 | Bu | infrared | 11.2 | Se 53%, Yb 27% |
| 19 | 113.3 | 3.40 | Ag | Raman | 9.4 | Se 98% |
| 20 | 114.5 | 3.43 | Bg | Raman | 5.4 | Se 90% |
| 21 | 118.4 | 3.55 | Bg | Raman | 6.1 | Se 89% |
| 22 | 124.9 | 3.74 | Ag | Raman | 9.1 | Se 87% |
| 23 | 125.2 | 3.75 | Ag | Raman | 9.3 | Se 88% |
| 24 | 126.7 | 3.80 | Au | infrared | 16.4 | Se 60%, U 16%, Cr 15% |
| 25 | 127.0 | 3.81 | Ag | Raman | 5.2 | Se 88% |
| 26 | 129.9 | 3.89 | Bg | Raman | 4.7 | Se 100% |
| 27 | 130.1 | 3.90 | Bu | infrared | 5.2 | Se 74%, U 20% |
| 28 | 133.8 | 4.01 | Bu | infrared | 7.0 | Se 88% |
| 29 | 134.5 | 4.03 | Bu | infrared | 6.0 | Se 71%, Yb 17% |
| 30 | 136.7 | 4.10 | Ag | Raman | 7.0 | Se 84% |
| 31 | 141.0 | 4.23 | Bu | infrared | 7.3 | Se 87% |
| 32 | 141.1 | 4.23 | Au | infrared | 8.1 | Se 87% |
| 33 | 144.8 | 4.34 | Ag | Raman | 7.6 | Se 90% |
| 34 | 147.1 | 4.41 | Bg | Raman | 5.3 | Se 98% |
| 35 | 150.7 | 4.52 | Ag | Raman | 6.0 | Se 88% |
| 36 | 151.6 | 4.55 | Bg | Raman | 9.4 | Se 94% |
| 37 | 157.0 | 4.71 | Bu | infrared | 9.9 | Se 74% |
| 38 | 159.0 | 4.77 | Au | infrared | 8.3 | Se 79% |
| 39 | 165.0 | 4.95 | Bg | Raman | 9.5 | Se 94% |
| 40 | 168.3 | 5.05 | Ag | Raman | 4.6 | Se 95% |
| 41 | 174.2 | 5.22 | Bu | infrared | 7.6 | Se 77% |
| 42 | 179.7 | 5.39 | Ag | Raman | 8.4 | Se 93% |
| 43 | 182.4 | 5.47 | Ag | Raman | 4.0 | Se 88% |
| 44 | 193.1 | 5.79 | Bg | Raman | 2.6 | Se 100%; stretches Cr–Se |
| 45 | 195.6 | 5.86 | Bg | Raman | 3.2 | Se 99%; stretches Cr–Se |
| 46 | 201.7 | 6.05 | Bu | infrared | 4.7 | Cr 67%, Se 32%; stretches Cr–Se |
| 47 | 206.7 | 6.20 | Au | infrared | 4.3 | Cr 74%, Se 26%; stretches Cr–Se |
| 48 | 219.1 | 6.57 | Bu | infrared | 6.5 | Cr 68%, Se 31%; stretches Cr–Se |
| 49 | 219.5 | 6.58 | Bu | infrared | 5.1 | Cr 81%, Se 19%; stretches Cr–Se |
| 50 | 221.4 | 6.64 | Au | infrared | 5.3 | Cr 64%, Se 36%; stretches Cr–Se |
| 51 | 230.1 | 6.90 | Au | infrared | 3.4 | Cr 80%, Se 20%; stretches Cr–Se |
| 52 | 235.6 | 7.06 | Bu | infrared | 4.1 | Cr 81%, Se 19%; stretches Cr–Se |
| 53 | 241.0 | 7.23 | Au | infrared | 3.5 | Cr 78%, Se 22%; stretches Cr–Se |
| 54 | 259.2 | 7.77 | Bu | infrared | 5.1 | Cr 86%; stretches Cr–Se |
| 55 | 260.0 | 7.79 | Bu | infrared | 5.3 | Cr 85%, Se 15%; stretches Cr–Se |
| 56 | 270.5 | 8.11 | Au | infrared | 3.8 | Cr 62%, Se 38%; stretches Cr–Se |
| 57 | 273.4 | 8.20 | Au | infrared | 3.8 | Cr 63%, Se 37%; stretches Cr–Se |

In 1 of the 34 displaced cells the energy misses what the forces imply, by 5.7 meV, so the electrons probably settled in another state there. The force constants include those forces, so the modes and all that rests on them are unreliable, and a soft or imaginary one here doesn't show that the structure is unstable.

The modes at 41 cm⁻¹ (Bu) and 46 cm⁻¹ (Bu) can't be told from zero, as the noise in the force constants is worth up to 89 cm⁻¹ there.

The eigenvectors of the lowest and highest modes follow, weighted by mass and of unit length, with one partner of any degenerate set:

| Atom | 41 cm⁻¹ (Bu) | 46 cm⁻¹ (Bu) | 50 cm⁻¹ (Bg) | 271 cm⁻¹ (Au) | 273 cm⁻¹ (Au) |
| --- | --- | --- | --- | --- | --- |
| Cr1 | -0.005 -0.047 -0.099 | 0.001 0.093 -0.110 | 0.000 0.000 0.000 | 0.000 0.513 -0.215 | -0.006 0.041 0.002 |
| Cr2 | 0.008 -0.135 0.089 | 0.000 0.002 0.074 | 0.000 0.000 0.000 | -0.002 0.026 0.032 | 0.009 -0.529 -0.182 |
| Cr3 | 0.008 0.135 0.089 | 0.000 -0.002 0.074 | 0.000 0.000 0.000 | 0.002 0.026 -0.032 | -0.009 -0.529 0.182 |
| Cr4 | -0.005 0.047 -0.099 | 0.001 -0.093 -0.110 | 0.000 0.000 0.000 | 0.000 0.513 0.215 | 0.006 0.041 -0.002 |
| Se1 | 0.012 0.000 -0.106 | -0.002 0.000 -0.394 | 0.000 -0.040 0.000 | 0.000 -0.430 0.000 | 0.000 -0.030 0.000 |
| Se2 | 0.012 0.000 -0.106 | -0.002 0.000 -0.394 | 0.000 0.040 0.000 | 0.000 -0.430 0.000 | 0.000 -0.030 0.000 |
| Se3 | -0.003 -0.030 -0.117 | 0.001 -0.153 -0.111 | -0.001 -0.181 -0.040 | 0.001 -0.004 -0.037 | -0.002 -0.004 0.008 |
| Se4 | 0.009 -0.170 0.260 | 0.003 -0.031 0.187 | 0.002 -0.163 -0.023 | 0.001 0.008 -0.012 | -0.003 0.014 0.018 |
| Se5 | 0.009 0.170 0.260 | 0.003 0.031 0.187 | 0.002 0.163 -0.023 | -0.001 0.008 0.012 | 0.003 0.014 -0.018 |
| Se6 | -0.003 0.030 -0.117 | 0.001 0.153 -0.111 | -0.001 0.181 -0.040 | -0.001 -0.004 0.037 | 0.002 -0.004 -0.008 |
| Se7 | -0.012 0.000 -0.128 | -0.002 0.000 0.157 | 0.000 0.029 0.000 | 0.000 -0.030 0.000 | 0.000 0.428 0.000 |
| Se8 | -0.012 0.000 -0.128 | -0.002 0.000 0.157 | 0.000 -0.029 0.000 | 0.000 -0.030 0.000 | 0.000 0.428 0.000 |
| Se9 | 0.009 -0.170 0.260 | 0.003 -0.031 0.187 | -0.002 0.163 0.023 | 0.001 0.008 -0.012 | -0.003 0.014 0.018 |
| Se10 | -0.003 -0.030 -0.117 | 0.001 -0.153 -0.111 | 0.001 0.181 0.040 | 0.001 -0.004 -0.037 | -0.002 -0.004 0.008 |
| Se11 | -0.003 0.030 -0.117 | 0.001 0.153 -0.111 | 0.001 -0.181 0.040 | -0.001 -0.004 0.037 | 0.002 -0.004 -0.008 |
| Se12 | 0.009 0.170 0.260 | 0.003 0.031 0.187 | -0.002 -0.163 0.023 | -0.001 0.008 0.012 | 0.003 0.014 -0.018 |
| Yb1 | 0.016 0.000 0.337 | -0.003 0.000 -0.261 | 0.000 0.453 0.000 | 0.000 0.008 0.000 | 0.000 0.004 0.000 |
| Yb2 | 0.016 0.000 0.337 | -0.003 0.000 -0.261 | 0.000 -0.453 0.000 | 0.000 0.008 0.000 | 0.000 0.004 0.000 |
| U1 | -0.022 0.000 -0.312 | -0.001 0.000 0.288 | 0.000 -0.412 0.000 | 0.000 0.001 0.000 | 0.000 -0.016 0.000 |
| U2 | -0.022 0.000 -0.312 | -0.001 0.000 0.288 | 0.000 0.412 0.000 | 0.000 0.001 0.000 | 0.000 -0.016 0.000 |

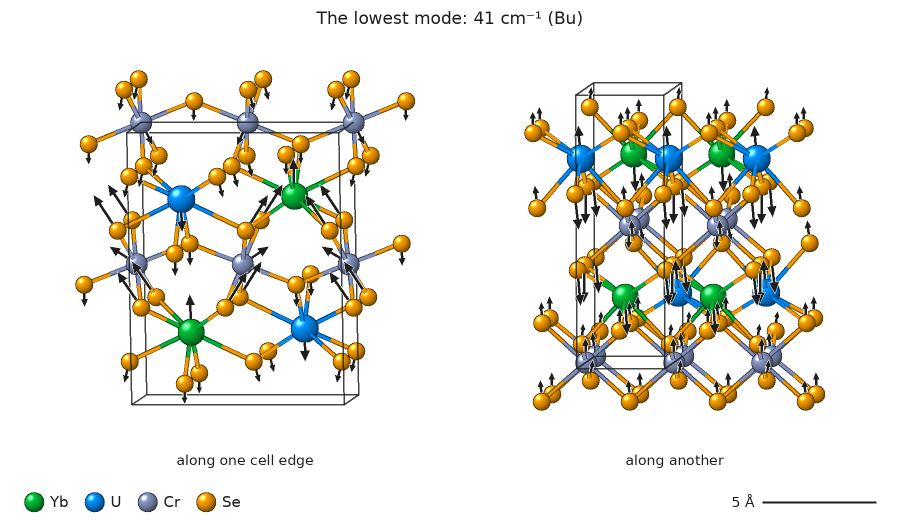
The lowest mode of ordering F2-1 (P2_1/m), at 41 cm⁻¹ (Bu). Its kinetic energy and motion: Se 50%, Yb 23%, U 20%. The arrows give the atoms' displacements, much enlarged and seen along two edges of the cell. Those under 15% of the largest are left out.

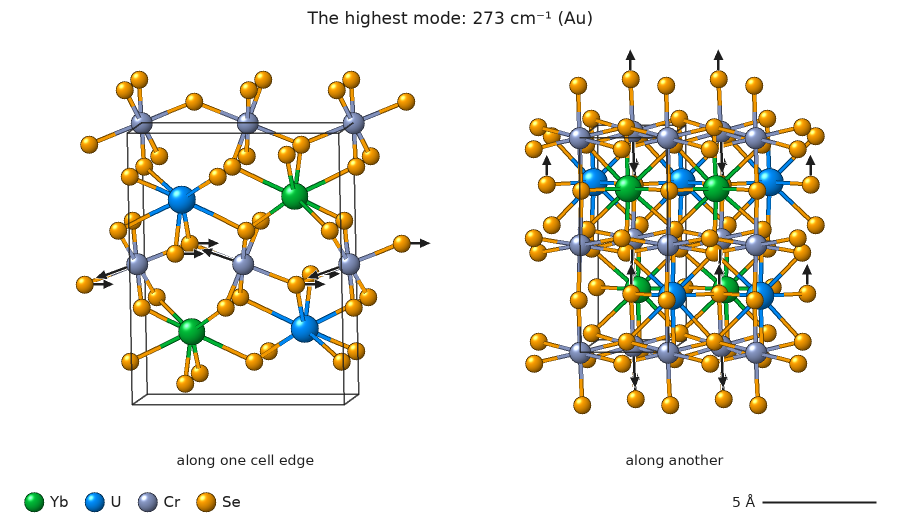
The highest mode of ordering F2-1 (P2_1/m), at 273 cm⁻¹ (Au). Its kinetic energy and motion: Cr 63%, Se 37%; stretches Cr–Se. The arrows give the atoms' displacements, much enlarged and seen along two edges of the cell. Those under 15% of the largest are left out.

## Convergence and error bars

To test the settings, a mode was frozen in, by 0.03 Å for the atom that moves most, in both senses. The table has its normal coordinate Q in Å √amu, and the returned forces projected on it, in eV/(Å √amu). The frequency is 521.47 times the root of (F₋ − F₊)/2Q.

| Mode | k-mesh | Cutoff (eV) | Q | F₊ | F₋ | cm⁻¹ |
| --- | --- | --- | --- | --- | --- | --- |
| 41 cm⁻¹ (Bu) | 9×4×3 | 500 | 0.85801 | -0.022607 | 0.022608 | 84.65 |
| 41 cm⁻¹ (Bu) | 13×6×5 | 500 | 0.85801 | -0.022511 | 0.022511 | 84.47 |
| 41 cm⁻¹ (Bu) | 9×4×3 | 650 | 0.85801 | -0.022588 | 0.022587 | 84.61 |
| 273 cm⁻¹ (Au) | 9×4×3 | 500 | 0.38666 | -0.106869 | 0.106869 | 274.15 |
| 273 cm⁻¹ (Au) | 13×6×5 | 500 | 0.38666 | -0.106861 | 0.106858 | 274.14 |
| 273 cm⁻¹ (Au) | 9×4×3 | 650 | 0.38666 | -0.106861 | 0.106860 | 274.14 |

So the mode at 41 cm⁻¹ (Bu) moves by 0.18 for the finer mesh, 0.04 for the higher cutoff, 43.73 for freezing the mode in place of single atoms and 56.87 for the noise in the force constants, and it gets no error bar, because these changes, added in quadrature to those from the size of the displacement and from the noise, come to at least the size of the frequency itself.

So the mode at 273 cm⁻¹ (Au) moves by 0.01 for the finer mesh, 0.01 for the higher cutoff, 0.78 for freezing the mode in place of single atoms and 1.60 for the noise in the force constants, which add in quadrature to ±1.8 cm⁻¹.

The error bars are numerical, and rounded up. They leave out the functional's own error, which is usually the larger, and all effects of temperature.

## Against the learned potential

The search for structures calculated the same modes in its learned interatomic potential, PET-OMat (pet-omat-s v1.0.0), an open potential that learned PBE, and returned the frequencies in the last column.

| Place | DFT (cm⁻¹) | Potential (cm⁻¹) |
| --- | --- | --- |
| 1 | 41 | 43 |
| 2 | 46 | 48 |
| 3 | 50 | 51 |
| 4 | 50 | 53 |
| 5 | 51 | 60 |
| 6 | 58 | 61 |
| 7 | 60 | 62 |
| 8 | 66 | 68 |
| 9 | 67 | 71 |
| 10 | 68 | 74 |
| 11 | 75 | 80 |
| 12 | 77 | 84 |
| 13 | 83 | 88 |
| 14 | 86 | 93 |
| 15 | 95 | 100 |
| 16 | 98 | 105 |
| 17 | 102 | 107 |
| 18 | 112 | 107 |
| 19 | 113 | 111 |
| 20 | 115 | 113 |
| 21 | 118 | 118 |
| 22 | 125 | 120 |
| 23 | 125 | 122 |
| 24 | 127 | 125 |
| 25 | 127 | 126 |
| 26 | 130 | 130 |
| 27 | 130 | 130 |
| 28 | 134 | 133 |
| 29 | 135 | 137 |
| 30 | 137 | 138 |
| 31 | 141 | 138 |
| 32 | 141 | 142 |
| 33 | 145 | 143 |
| 34 | 147 | 150 |
| 35 | 151 | 151 |
| 36 | 152 | 152 |
| 37 | 157 | 155 |
| 38 | 159 | 159 |
| 39 | 165 | 164 |
| 40 | 168 | 165 |
| 41 | 174 | 169 |
| 42 | 180 | 176 |
| 43 | 182 | 182 |
| 44 | 193 | 183 |
| 45 | 196 | 188 |
| 46 | 202 | 190 |
| 47 | 207 | 195 |
| 48 | 219 | 198 |
| 49 | 219 | 200 |
| 50 | 221 | 202 |
| 51 | 230 | 204 |
| 52 | 236 | 209 |
| 53 | 241 | 211 |
| 54 | 259 | 234 |
| 55 | 260 | 249 |
| 56 | 271 | 250 |
| 57 | 273 | 260 |

Paired in order of frequency, the learned potential's 57 optical modes differ from DFT's by 10 cm⁻¹ in root mean square, and by 30 at most. Above 100 cm⁻¹ the potential is 1.9% lower at the median. Its lowest is 43 cm⁻¹ and its highest 260. Each method is on its own relaxed cell.

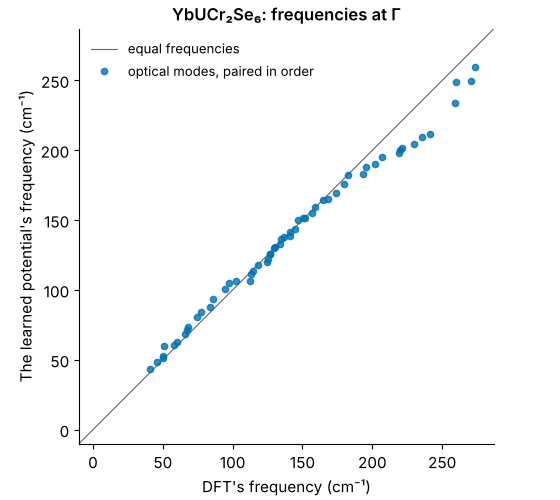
The optical frequencies at Γ of ordering F2-1 (P2_1/m), in the learned potential against DFT, paired in order of frequency and not by symmetry. An imaginary frequency is drawn as negative.

```
Our DFT code, r²SCAN+rVV10+U with spin, the search for a lower electronic state: 20 atoms (P2_1/m at rest), 5×2×2 k-points, 500 eV, 3.9 min on one NVIDIA GB200 GPU
Our DFT code, r²SCAN+rVV10+U with spin, a relaxation of the cell and the atoms: 20 atoms (P2_1/m at rest), 9×4×3 k-points, 500 eV, 48.5 min on one NVIDIA GB200 GPU
Our DFT code, r²SCAN+rVV10+U with spin, the forces and stress at rest: 20 atoms (P2_1/m at rest), 9×4×3 k-points, 500 eV, 3.8 min on one NVIDIA GB200 GPU
Our DFT code, r²SCAN+rVV10+U with spin, the forces of a displaced cell: 20 atoms (P2_1/m at rest), 9×4×3 k-points, 500 eV, 4.2 min (median of 34 runs) on one NVIDIA GB200 GPU
Our DFT code, r²SCAN+rVV10+U with spin, the forces of a frozen mode: 20 atoms (P2_1/m at rest), 9×4×3 k-points, 500 eV, 3.9 min (median of 4 runs) on one NVIDIA GB200 GPU
Our DFT code, r²SCAN+rVV10+U with spin, the forces of a frozen mode: 20 atoms (P2_1/m at rest), 13×6×5 k-points, 500 eV, 17.1 min (median of 4 runs) on one NVIDIA GB200 GPU
Our DFT code, r²SCAN+rVV10+U with spin, the forces of a frozen mode: 20 atoms (P2_1/m at rest), 9×4×3 k-points, 650 eV, 10.3 min (median of 4 runs) on one NVIDIA GB200 GPU
```

## Limits

Only Γ was calculated, so these modes say nothing of distortions that enlarge the cell. They are harmonic, at 0 K.

## Warnings and later runs

These are from the report's output for this calculation, and apply here too.

warning: in 1 of 34 displaced cells the energy misses what the forces imply, by 5.7 meV, probably in another electronic state; so these modes are unreliable, and a soft or imaginary one isn't proof of an instability

Further known sources of error: the electrons' incomplete convergence.
